# Growing a film: the amorphous limit and substrates: Cs5NaSb2O8, polymorph F1

The nominal charges in Cs5NaSb2O8 are Cs +1, Na +1, Sb +5 and O -2.

Five copies of S1, of 96 atoms each, were melted in the learned potential at 4000 K, which is superheated and no melting point, and held there for 8 ps. Each liquid was relaxed as it stood, and also cooled from 3000 to 800 K at 68.8 K/ps and then relaxed.

To melt it, the crystal was expanded and heated in steps. The slowest element's mean square displacement in each step, as the median of the five, and then in each held liquid over its second half:
```
1200 K  0.77 Å²
1600 K  1.18 Å²
2000 K  1.29 Å²
2500 K  1.72 Å²
3200 K  3.20 Å²
4000 K  9.45 Å²
in the liquids: 26.2 27.9 24.3 11.2 21.4 Å²
```

Energies in meV/atom at 0 K. Strongest Bragg peak (S1 has 0.74; above 0.5 not counted as a glass). Share of the nominal anions bonded to another one.
```
melt  quench   E - E(S1)  V/V(S1)  Bragg peak  paired anions
   1  at once     +239.9     1.12        0.17           0.17
   2  at once     +289.5     1.10        0.19           0.21
   3  at once     +212.9     1.15        0.20           0.12
   4  at once     +204.4     1.08        0.19           0.12
   5  at once     +224.2     1.14        0.18           0.08  not fully relaxed
   1  cooled      +104.4     1.13        0.17           0.04
   2  cooled      +188.2     1.14        0.17           0.12
   3  cooled      +192.6     1.12        0.21           0.12
   4  cooled      +154.3     1.15        0.16           0.08
   5  cooled      +162.6     1.13        0.20           0.12
at once: 5 glasses, lowest +204.4, mean +234.2, standard deviation 33.7
cooled: 5 glasses, lowest +104.4, mean +160.4, standard deviation 35.3
```

The samples are small and were cooled in picoseconds, so a real amorphous film would lie lower, and the limit is an upper bound. The standard deviation is between melts, and leaves out the error of the potential. Only lattices were compared, with nothing calculated of the interface or of reactions at it. Matches in large cells often arise by chance. The glasses have more bonds between anions than the crystal, so they aren't quite the same compound in another arrangement.

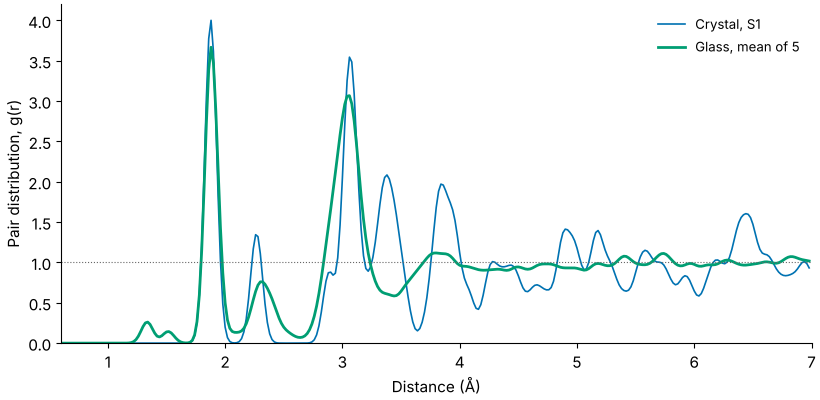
The pair distribution of all atoms in S1 and in the cooled glasses, broadened by 0.05 Å.

Each close polymorph's matches follow. Planes are indexed in the conventional cell on the first line, and a positive strain stretches the film.

```
F1: P2/c, a b c 8.757 8.741 9.340, angles 90.0 91.0 90.0, from DFT, at this ordering's positions with shared sites taken as one
substrate  face        film plane  cells, film:substrate  area (Å²)  film's strains (%)
CaF2       (0 0 1)     (0 0 1)                       1:5       73.2  -2.09 -2.27
BaF2       (0 0 1)     (0 0 1)                       1:4       76.0  -0.24 -0.42
NaCl       (0 0 1)     (0 0 1)                       1:5       77.0  +0.42 +0.23
SrTiO3     (0 0 1)     (0 0 1)                       1:5       75.9  -0.31 -0.49
KCl        (0 0 1)     (0 0 1)                       1:4       77.6  +0.81 +0.62
MgO        (0 0 1)     (0 0 1)                       1:9       78.9  +1.61 +1.42
substrates that match: 14 of 29, the first 6 shown
```

```
F2-1: P-1, a b c 10.633 10.989 14.449, angles 106.0 104.8 106.7, from DFT
substrates that match: 0 of 29
```

```
F2-3: P1, a b c 10.764 10.787 14.459, angles 106.7 103.7 105.7, from DFT
substrate  face        film plane  cells, film:substrate  area (Å²)  film's strains (%)
Cu         (1 1 1)     (0 0 1)                      1:21      115.3  +2.60 +0.54
substrates that match: 1 of 29
```

```
S99: P-1, a b c 8.856 8.856 18.937, angles 102.8 90.6 90.6, from DFT
substrate  face        film plane  cells, film:substrate  area (Å²)  film's strains (%)
MgO        (0 0 1)     (0 0 1)                       1:9       78.9  +0.85 -0.28
LiF        (0 0 1)     (0 0 1)                      1:10       79.1  +0.99 -0.14
KCl        (0 0 1)     (0 0 1)                       1:4       77.6  +0.06 -1.06
KTaO3      (0 0 1)     (0 0 1)                       1:5       79.3  +1.11 -0.02
GaAs       (0 0 1)     (0 0 1)                       1:5       79.8  +1.44 +0.30
NaCl       (0 0 1)     (0 0 1)                       1:5       77.0  -0.33 -1.45
substrates that match: 9 of 29, the first 6 shown
```

Those substrates' conventional cells, in Å, as relaxed in r²SCAN+rVV10:
```
CaF2     Fm-3m     5.413 5.413 5.413
BaF2     Fm-3m     6.166 6.166 6.166
NaCl     Fm-3m     5.551 5.551 5.551
SrTiO3   Pm-3m     3.897 3.897 3.897
KCl      Fm-3m     6.230 6.230 6.230
MgO      Fm-3m     4.187 4.187 4.187
Cu       Fm-3m     3.561 3.561 3.561
LiF      Fm-3m     3.977 3.977 3.977
KTaO3    Pm-3m     3.982 3.982 3.982
GaAs     F-43m     5.649 5.649 5.649
```
